# Polymorphs under pressure: Y2Si3Se3F30, polymorph F2

DFT here is VASP in r²SCAN+rVV10.

The nominal charges in Y2Si3Se3F30 are Y +3, Si +4, Se +4 and F -1.

## The polymorphs of Y2Si3Se3F30 under pressure

Pressure favours the denser polymorph, since its free energy rises at a rate equal to its volume. All are counted from F2, which has the lowest free energy at 300 K among those calculated in DFT, though it need not have the lowest static energy. To first order, one that lies ΔF above it and differs in volume by ΔV overtakes it at P = −ΔF/ΔV, where one GPa times one Å³ is 6.2415 meV. The static energy ΔE gives a second estimate, without vibrations or the orderings' entropy.

No new runs are needed for this. A static energy is that of the polymorph's lowest state, as it was relaxed for the ranking in r²SCAN+rVV10, with no spin–orbit coupling, and a volume is the mean over its states by their shares at 300 K. The free energies are those of the polymorphs' ranking, which adds the learned potential's harmonic vibrations and the orderings' entropy to DFT's energies. A relaxation settles a volume only roughly, so a ΔV within a chosen 0.5%, here 0.071 Å³/atom, is taken to leave the crossing unresolved.

| polymorph | volume (Å³/atom) | ΔV (Å³/atom) | ΔF at 300 K (meV/atom) | static ΔE (meV/atom) | crossing at 300 K (GPa) | static crossing (GPa) |
| --- | --- | --- | --- | --- | --- | --- |
| F2 | 14.145 | 0.000 | 0.00 | 0.00 | — | — |
| F1 | 14.131 | -0.014 | +1.75 | +2.33 | unresolved | unresolved |
| F3 | 14.199 | +0.054 | +2.95 | +4.92 | unresolved | unresolved |
| S73 | 13.954 | -0.191 | +4.60 | +4.48 | above 3.3 | above 3.3 |
| S95 | 15.358 | +1.213 | +5.92 | +8.71 | none | none |
| S101 | 14.997 | +0.852 | +5.98 | +8.18 | none | none |
| S110 | 15.434 | +1.289 | +6.44 | +9.02 | none | none |
| S99 | 15.279 | +1.134 | +6.79 | +8.98 | none | none |
| S838 | 14.439 | +0.294 | +12.08 | +25.64 | none | none |
| S827 | 14.779 | +0.634 | +13.29 | +26.71 | none | none |
| S995 | 14.418 | +0.273 | +13.93 | +28.19 | none | none |
| S597 | 18.043 | +3.898 | +14.63 | +19.34 | none | none |
| S987 | 14.650 | +0.505 | +15.49 | +28.88 | none | none |
| S1063 | 14.823 | +0.678 | +16.37 | +31.38 | none | none |
| S1001 | 15.296 | +1.151 | +16.39 | +30.61 | none | none |
| S1065 | 14.875 | +0.730 | +17.66 | +31.26 | none | none |
| S1180 | 14.788 | +0.643 | +17.93 | +33.12 | none | none |
| S843 | 13.817 | -0.328 | +18.64 | +19.21 | above 3.3 | above 3.3 |
| S1395 | 14.538 | +0.393 | +20.91 | +35.96 | none | none |

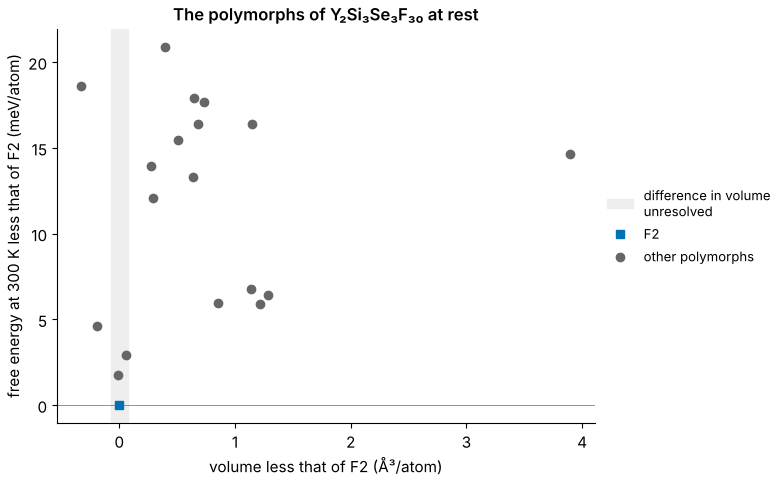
Each polymorph's free energy at 300 K against its static volume, both counted from those of F2. Pressure favours the points to the left.

First order neglects that two polymorphs may compress differently, so it holds only at a pressure that is small beside the bulk modulus. That of F2, as Reuss's bound from its elastic tensor, is 16.7 GPa, and the order is followed to a fifth of it, 3.3 GPa. No polymorph that is more than 0.5% denser overtakes F2 at 300 K up to 3.3 GPa. Allowing for a volume that is up to 0.071 Å³/atom smaller than calculated, F1 and S73 might overtake F2 below 3.3 GPa.

### How far to trust it

The thermal terms are the learned potential's and harmonic, which is poor for a polymorph with soft modes, and nothing here measures their error. The volumes are static ones at rest, so thermal expansion is left out. Only polymorphs that were calculated in DFT are compared, so a denser one that is high at rest would be missed, and so would decomposition into other compounds.
